# The electronic structure of Ca2Mn2Al6Fe5HgO20, state by state

The nominal charges in Ca2Mn2Al6Fe5HgO20 are Ca +2, Mn +3, Al +3, Fe +2, Hg +2 and O -2. A search with a learned interatomic potential found its low states, of which a few were chosen to stand for the rest. The states were relaxed in DFT (VASP 6.6.1, r²SCAN+rVV10, PAW, a cutoff of 600 eV, no spin-orbit coupling and no U), keeping their symmetry. They were picked by the potential's energies, as the lowest states of the close polymorphs and of some unlike ones, with samples of the orderings, so some low states are left out. The relaxations used a coarser k-mesh than the final energies and bands. Spins started parallel, so other magnetic orders weren't tried here. A structure is given by its space group, its conventional cell in Å and degrees, and one atom of each site, with its Wyckoff position and fractional coordinates. Wave vectors and meshes refer to the primitive cell that was calculated, which isn't always the one printed. An atom's neighbours are those within 1.2 times the distance of its nearest, with each distance scaled by the two atoms' covalent radii, and any within the sum of those radii.

F1-1, one ordering of polymorph F1, has 36 atoms in the cell that was calculated.
Its relaxation, from the learned potential's structure, with the volume in Å³/atom, the pressure in GPa, the largest force in eV/Å and the energy in meV/atom above the last step's:
11.453 +0.87 0.350 +1.30
11.574 -1.32 1.570 +13.00
11.585 -1.87 1.156 +7.92
11.484 -0.04 0.060 +0.01
11.479 +0.07 0.027 0.00
Relaxed:
P1; a 5.787, b 5.831, c 14.295, α 99.3, β 90.1, γ 119.3
Ca 0.106 0.633 0.976
Ca 0.640 0.613 0.207
Mn 0.051 0.522 0.550
Mn 0.735 0.882 0.632
Al 0.810 0.067 0.096
Al 0.764 0.446 0.759
Al 0.395 0.199 0.589
Al 0.794 0.006 0.869
Al 0.984 0.383 0.297
Al 0.267 0.447 0.759
Fe 0.269 0.954 0.766
Fe 0.016 0.948 0.414
Fe 0.281 0.959 0.192
Fe 0.515 0.445 0.415
Fe 0.515 0.943 0.410
Hg 0.449 0.320 0.002
O 0.941 0.799 0.840
O 0.456 0.327 0.827
O 0.332 0.565 0.329
O 0.834 0.573 0.343
O 0.230 0.868 0.502
O 0.951 0.317 0.826
O 0.559 0.534 0.678
O 0.907 0.361 0.178
O 0.329 0.070 0.329
O 0.663 0.300 0.502
O 0.443 0.800 0.840
O 0.123 0.106 0.673
O 0.875 0.164 0.988
O 0.469 0.837 0.110
O 0.699 0.817 0.486
O 0.569 0.105 0.675
O 0.079 0.574 0.693
O 0.972 0.884 0.119
O 0.828 0.061 0.328
O 0.225 0.305 0.502
Ca has 6 O at 2.34–2.70 Å; Mn has 4 O at 1.99–2.04 Å; Al has 4 or 6 O at 1.72–1.95 Å; Fe has 3 or 6 O at 1.89–2.09 Å; Hg has 3 O at 2.52–3.01 Å (uncounted ones from 3.10).
By those neighbours, the Ca polyhedra share corners with one another and form chains; no two Mn share an anion; the Al polyhedra share corners and edges with one another and form sheets; the Fe polyhedra share corners and edges with one another and form isolated groups and sheets; the Hg polyhedra share corners with one another and form chains. All the bonds between cations and anions together form a three-dimensional network.

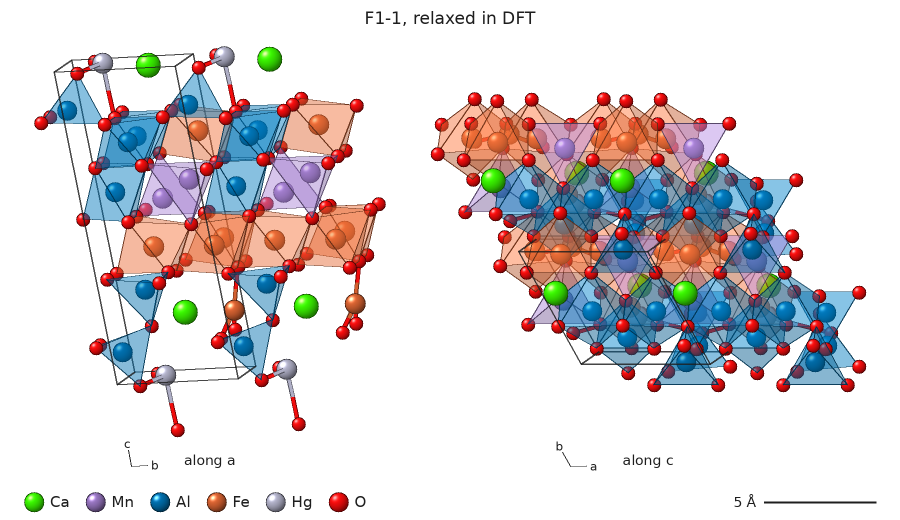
F1-1, relaxed in DFT, seen along a (left) and along c (right), with its conventional cell outlined. Polyhedra are drawn round Mn, Al and Fe where four to nine neighbours enclose it, and the bonds of Ca are left out.

Volume 11.48 Å³/atom. Energy 0.0 meV/atom above DFT's lowest, where the learned potential had 0.0 above its own lowest of these.
On the final k-mesh, 7×7×3, the largest force is 0.026 eV/Å.
It is a metal, with 0.145 states per eV and atom at the Fermi level (0.071 up and 0.074 down), whose weight in the atoms' spheres is 47% Fe d, 30% Mn d and 21% O p.
The net moment's size is 33.54 μB for the 36 atoms, with O 0.01 to 0.39, Mn 4.26 to 4.29 and Fe 3.57 to 4.13 in the atoms' spheres.
The relaxation and the bands in r²SCAN+rVV10 took 14327 s on 16 CPU cores (AMD EPYC).
The density of states per eV and atom, smeared by 0.1 eV, against the energy in eV from the Fermi level. An orbital's share counts only what lies in the atoms' spheres. Energies with no states are left out. Columns: total, O p, Ca d, Mn d, Fe d, Hg d, up, down.
-8.0: 0.24 0.09 0.00 0.00 0.06 0.00 0.22 0.01
-7.8: 0.30 0.12 0.00 0.00 0.06 0.00 0.26 0.05
-7.6: 0.40 0.16 0.00 0.00 0.09 0.00 0.31 0.09
-7.4: 0.49 0.20 0.00 0.01 0.11 0.00 0.38 0.11
-7.2: 0.55 0.22 0.00 0.01 0.12 0.01 0.40 0.15
-7.0: 0.61 0.24 0.00 0.01 0.13 0.02 0.39 0.22
-6.8: 0.69 0.27 0.00 0.01 0.14 0.05 0.38 0.31
-6.6: 0.79 0.25 0.00 0.01 0.12 0.17 0.43 0.36
-6.4: 1.09 0.25 0.00 0.01 0.11 0.46 0.59 0.50
-6.2: 0.86 0.24 0.00 0.01 0.09 0.29 0.42 0.44
-6.0: 0.69 0.26 0.00 0.01 0.12 0.09 0.38 0.31
-5.8: 0.69 0.29 0.00 0.01 0.14 0.04 0.39 0.30
-5.6: 0.68 0.29 0.00 0.01 0.15 0.02 0.43 0.25
-5.4: 0.67 0.29 0.00 0.01 0.14 0.01 0.39 0.28
-5.2: 0.70 0.33 0.00 0.01 0.13 0.01 0.39 0.31
-5.0: 0.70 0.33 0.00 0.01 0.13 0.01 0.37 0.32
-4.8: 0.78 0.38 0.00 0.02 0.15 0.01 0.42 0.37
-4.6: 0.86 0.42 0.00 0.02 0.16 0.01 0.44 0.42
-4.4: 0.93 0.47 0.00 0.03 0.17 0.00 0.48 0.45
-4.2: 0.95 0.52 0.00 0.03 0.13 0.01 0.46 0.49
-4.0: 0.90 0.52 0.00 0.03 0.10 0.00 0.45 0.45
-3.8: 0.81 0.49 0.00 0.03 0.07 0.00 0.44 0.37
-3.6: 0.85 0.52 0.00 0.02 0.07 0.00 0.46 0.39
-3.4: 0.84 0.53 0.00 0.02 0.06 0.00 0.40 0.44
-3.2: 0.91 0.58 0.00 0.02 0.07 0.00 0.45 0.46
-3.0: 0.79 0.51 0.00 0.02 0.07 0.00 0.37 0.42
-2.8: 0.64 0.41 0.00 0.01 0.06 0.00 0.23 0.41
-2.6: 0.50 0.30 0.00 0.01 0.07 0.00 0.19 0.31
-2.4: 0.25 0.09 0.00 0.03 0.08 0.00 0.21 0.04
-2.2: 0.26 0.08 0.00 0.06 0.07 0.00 0.26 0.00
-2.0: 0.24 0.08 0.00 0.06 0.06 0.00 0.24 0.00
-1.8: 0.27 0.08 0.00 0.07 0.06 0.00 0.25 0.02
-1.6: 0.32 0.10 0.00 0.07 0.07 0.00 0.27 0.04
-1.4: 0.35 0.11 0.00 0.09 0.07 0.00 0.30 0.05
-1.2: 0.31 0.11 0.00 0.08 0.06 0.00 0.29 0.03
-1.0: 0.22 0.08 0.00 0.06 0.04 0.00 0.22 0.00
-0.8: 0.19 0.06 0.00 0.08 0.03 0.00 0.19 0.00
-0.6: 0.25 0.07 0.00 0.11 0.03 0.00 0.24 0.01
-0.4: 0.34 0.09 0.00 0.12 0.07 0.00 0.27 0.08
-0.2: 0.17 0.04 0.00 0.05 0.04 0.00 0.11 0.06
0.0: 0.15 0.03 0.00 0.04 0.06 0.00 0.08 0.07
0.2: 0.12 0.01 0.00 0.00 0.09 0.00 0.01 0.11
0.4: 0.12 0.01 0.00 0.00 0.10 0.00 0.00 0.12
0.6: 0.25 0.02 0.00 0.00 0.20 0.00 0.00 0.25
0.8: 0.58 0.04 0.00 0.00 0.48 0.00 0.00 0.58
1.0: 0.35 0.02 0.00 0.00 0.29 0.00 0.00 0.35
1.2: 0.17 0.01 0.00 0.00 0.15 0.00 0.00 0.17
1.4: 0.01 0.00 0.00 0.00 0.01 0.00 0.00 0.01
1.6: 0.11 0.01 0.00 0.00 0.08 0.00 0.00 0.11
1.8: 0.33 0.02 0.00 0.00 0.24 0.00 0.00 0.33
2.0: 0.29 0.03 0.00 0.01 0.21 0.00 0.00 0.29
2.2: 0.24 0.03 0.00 0.01 0.16 0.00 0.00 0.24
2.4: 0.28 0.04 0.00 0.01 0.18 0.00 0.01 0.27
2.6: 0.32 0.05 0.00 0.01 0.19 0.00 0.04 0.28
2.8: 0.18 0.03 0.01 0.00 0.09 0.00 0.05 0.13
3.0: 0.10 0.01 0.01 0.00 0.02 0.00 0.05 0.06
3.2: 0.14 0.01 0.02 0.00 0.01 0.00 0.06 0.08
3.4: 0.16 0.02 0.02 0.01 0.01 0.00 0.08 0.08
3.6: 0.28 0.02 0.02 0.08 0.01 0.00 0.07 0.21
3.8: 0.53 0.04 0.02 0.29 0.02 0.00 0.05 0.48
4.0: 0.48 0.04 0.03 0.25 0.02 0.00 0.05 0.42
4.2: 0.20 0.02 0.01 0.10 0.01 0.00 0.03 0.17
4.4: 0.22 0.02 0.03 0.07 0.01 0.00 0.09 0.13
4.6: 0.27 0.02 0.07 0.05 0.01 0.00 0.13 0.14
4.8: 0.35 0.03 0.10 0.09 0.01 0.00 0.13 0.22
5.0: 0.28 0.02 0.10 0.04 0.01 0.00 0.13 0.15
5.2: 0.29 0.02 0.13 0.01 0.01 0.00 0.15 0.14
5.4: 0.33 0.02 0.16 0.00 0.01 0.00 0.15 0.17
5.6: 0.31 0.02 0.16 0.00 0.00 0.00 0.16 0.16
5.8: 0.29 0.02 0.14 0.00 0.00 0.00 0.16 0.13
6.0: 0.33 0.02 0.16 0.00 0.00 0.00 0.16 0.17
6.2: 0.26 0.02 0.12 0.00 0.00 0.00 0.12 0.14
6.4: 0.24 0.02 0.09 0.00 0.00 0.00 0.15 0.09
6.6: 0.20 0.02 0.08 0.00 0.00 0.00 0.12 0.09
6.8: 0.25 0.03 0.08 0.00 0.00 0.00 0.13 0.12
7.0: 0.28 0.03 0.09 0.01 0.00 0.00 0.15 0.13
7.2: 0.28 0.03 0.07 0.01 0.00 0.00 0.16 0.12
7.4: 0.28 0.04 0.06 0.01 0.00 0.00 0.17 0.11
7.6: 0.27 0.04 0.05 0.01 0.00 0.00 0.15 0.12
7.8: 0.26 0.03 0.04 0.01 0.00 0.00 0.12 0.14
8.0: 0.28 0.04 0.03 0.01 0.00 0.00 0.13 0.15
8.2: 0.29 0.04 0.03 0.01 0.00 0.00 0.13 0.17
8.4: 0.24 0.03 0.02 0.01 0.00 0.00 0.13 0.11
8.6: 0.24 0.03 0.02 0.01 0.00 0.00 0.13 0.11

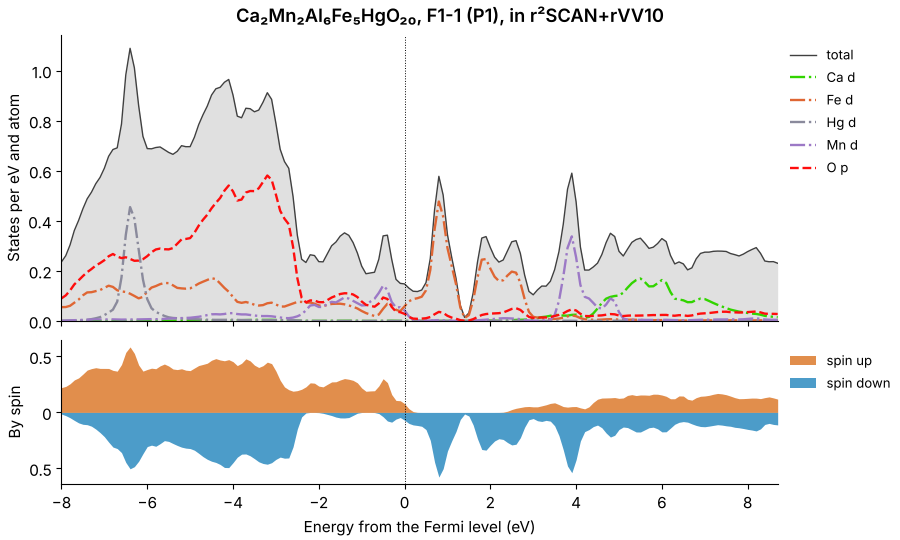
Density of states of F1-1, smeared by 0.1 eV. It is a metal. No bands along a path were calculated for this cell of 36 atoms.

F1-113, an ordering of polymorph F1, has 36 atoms in the cell that was calculated.
Its relaxation, from the learned potential's structure, with the volume in Å³/atom, the pressure in GPa, the largest force in eV/Å and the energy in meV/atom above the last step's:
11.558 -4.28 4.491 +183.26
11.554 -3.90 4.101 +142.24
11.435 -2.87 2.796 +93.27
11.372 -2.11 2.361 +60.49
11.290 -1.01 2.000 +33.14
11.232 +0.15 1.536 +20.77
11.214 +0.53 1.234 +10.79
11.214 +0.50 1.244 +12.00
11.275 +0.32 0.619 +3.98
11.315 -0.02 0.401 +1.94
11.327 +0.40 0.329 +0.85
11.374 -0.38 0.166 +0.24
11.332 +0.24 0.210 +0.23
11.342 -0.01 0.129 +0.04
11.342 -0.06 0.129 +0.07
11.329 +0.22 0.105 +0.07
11.352 -0.13 0.104 +0.06
11.342 +0.07 0.025 0.00
Relaxed:
P1; a 5.737, b 5.812, c 14.267, α 99.1, β 90.2, γ 119.2
Ca 0.611 0.617 0.208
Ca 0.083 0.637 0.974
Mn 0.025 0.522 0.549
Mn 0.706 0.876 0.627
Al 0.778 0.071 0.097
Al 0.988 0.945 0.416
Al 0.739 0.446 0.758
Al 0.770 0.006 0.869
Al 0.489 0.942 0.412
Al 0.242 0.446 0.758
Fe 0.244 0.954 0.765
Fe 0.254 0.961 0.199
Fe 0.488 0.446 0.417
Fe 0.365 0.193 0.586
Fe 0.957 0.381 0.301
Hg 0.427 0.331 0.002
O 0.917 0.798 0.840
O 0.431 0.326 0.827
O 0.329 0.594 0.333
O 0.811 0.598 0.346
O 0.198 0.857 0.491
O 0.927 0.317 0.825
O 0.534 0.535 0.678
O 0.864 0.369 0.176
O 0.296 0.057 0.337
O 0.635 0.284 0.495
O 0.417 0.799 0.840
O 0.095 0.104 0.674
O 0.849 0.164 0.988
O 0.437 0.841 0.112
O 0.677 0.828 0.484
O 0.545 0.104 0.674
O 0.053 0.573 0.692
O 0.951 0.904 0.127
O 0.792 0.047 0.339
O 0.182 0.285 0.495
Ca has 6 O at 2.31–2.79 Å; Mn has 4 O at 1.99–2.04 Å; Al has 4 or 6 O at 1.72–1.99 Å; Fe has 3 to 6 O at 1.84–2.09 Å; Hg has 2 O at 2.50–2.96 Å (uncounted ones from 3.01).
By those neighbours, the Ca polyhedra share corners with one another and form chains; no two Mn share an anion; the Al polyhedra share corners and edges with one another and form chains and sheets; the Fe polyhedra share corners and edges with one another and form chains; no two Hg share an anion. All the bonds between cations and anions together form a three-dimensional network.

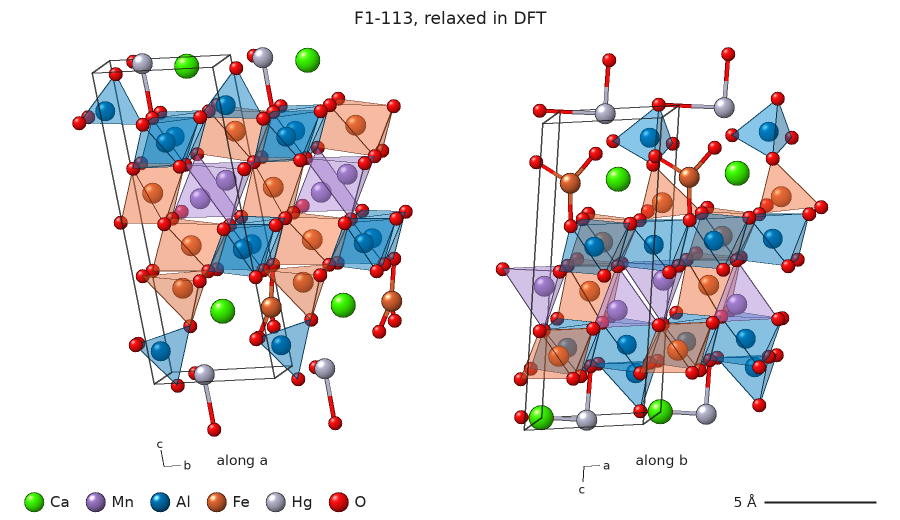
F1-113, relaxed in DFT, seen along a (left) and along b (right), with its conventional cell outlined. Polyhedra are drawn round Mn, Al and Fe where four to nine neighbours enclose it, and the bonds of Ca are left out.

Volume 11.34 Å³/atom. Energy +7.2 meV/atom above DFT's lowest, where the learned potential had +7.5 above its own lowest of these.
On the final k-mesh, 7×7×3, the largest force is 0.027 eV/Å.
The gap is 0.35 eV, and the smallest direct one 0.55 eV.
The valence top lies at k = (-0.286, 0.143, 0.000) in the calculated cell's axes in the up spin, and is 42% Mn d, 32% O p and 23% Fe d. Its inverse masses along x, y and z are 0.21, 0.15 and 0.07 per electron mass.
The conduction bottom lies at k = (0.000, 0.000, 0.333) in the calculated cell's axes in the down spin, and is 91% Fe d and 6% O p. Its inverse masses along x, y and z are 0.09, 0.46 and 0.01 per electron mass.
The net moment's size is 30.00 μB for the 36 atoms, with Fe 1.17 to 4.13, Mn 4.28 to 4.33 and O 0.00 to 0.27 in the atoms' spheres.
The relaxation and the bands in r²SCAN+rVV10 took 29915 s on 16 CPU cores (AMD EPYC), not counting earlier runs of it.
The density of states per eV and atom, smeared by 0.1 eV, against the energy in eV from the valence top. An orbital's share counts only what lies in the atoms' spheres. Energies with no states are left out. Columns: total, Fe d, Mn d, O p, Hg d, Ca d, up, down.
-8.0: 0.19 0.03 0.00 0.08 0.00 0.00 0.16 0.03
-7.8: 0.34 0.06 0.00 0.14 0.00 0.00 0.25 0.08
-7.6: 0.45 0.08 0.00 0.19 0.00 0.00 0.30 0.15
-7.4: 0.49 0.09 0.00 0.21 0.01 0.00 0.35 0.15
-7.2: 0.54 0.09 0.01 0.23 0.01 0.00 0.37 0.17
-7.0: 0.55 0.09 0.01 0.23 0.03 0.00 0.30 0.25
-6.8: 0.64 0.11 0.00 0.24 0.07 0.00 0.37 0.27
-6.6: 0.99 0.12 0.01 0.28 0.30 0.00 0.51 0.48
-6.4: 1.10 0.11 0.01 0.28 0.41 0.00 0.59 0.51
-6.2: 0.82 0.10 0.01 0.28 0.20 0.00 0.42 0.40
-6.0: 0.64 0.10 0.01 0.26 0.06 0.00 0.36 0.28
-5.8: 0.60 0.11 0.01 0.26 0.03 0.00 0.36 0.24
-5.6: 0.63 0.13 0.01 0.28 0.01 0.00 0.40 0.24
-5.4: 0.68 0.13 0.01 0.31 0.01 0.00 0.42 0.27
-5.2: 0.72 0.13 0.02 0.34 0.01 0.00 0.41 0.30
-5.0: 0.77 0.12 0.02 0.39 0.01 0.00 0.40 0.37
-4.8: 0.75 0.11 0.02 0.39 0.01 0.00 0.39 0.36
-4.6: 0.74 0.10 0.02 0.40 0.00 0.00 0.35 0.39
-4.4: 0.91 0.11 0.02 0.51 0.01 0.00 0.42 0.49
-4.2: 0.90 0.10 0.02 0.52 0.00 0.00 0.41 0.49
-4.0: 0.86 0.08 0.02 0.51 0.00 0.00 0.44 0.42
-3.8: 0.88 0.07 0.02 0.54 0.00 0.00 0.44 0.44
-3.6: 0.82 0.06 0.02 0.51 0.00 0.00 0.36 0.46
-3.4: 0.83 0.07 0.02 0.52 0.00 0.00 0.39 0.44
-3.2: 0.90 0.09 0.02 0.56 0.00 0.01 0.45 0.45
-3.0: 0.73 0.08 0.01 0.46 0.00 0.00 0.36 0.38
-2.8: 0.57 0.07 0.01 0.35 0.00 0.00 0.22 0.35
-2.6: 0.36 0.08 0.01 0.18 0.00 0.00 0.18 0.18
-2.4: 0.21 0.10 0.02 0.06 0.00 0.00 0.20 0.01
-2.2: 0.24 0.09 0.03 0.08 0.00 0.00 0.24 0.00
-2.0: 0.33 0.11 0.06 0.10 0.00 0.00 0.33 0.00
-1.8: 0.38 0.10 0.11 0.11 0.00 0.00 0.36 0.02
-1.6: 0.39 0.08 0.13 0.10 0.00 0.00 0.34 0.05
-1.4: 0.33 0.08 0.08 0.09 0.00 0.00 0.28 0.05
-1.2: 0.30 0.06 0.08 0.09 0.00 0.00 0.28 0.02
-1.0: 0.23 0.06 0.08 0.06 0.00 0.00 0.23 0.00
-0.8: 0.20 0.05 0.08 0.05 0.00 0.00 0.20 0.00
-0.6: 0.27 0.05 0.11 0.07 0.00 0.00 0.24 0.03
-0.4: 0.28 0.10 0.07 0.05 0.00 0.00 0.17 0.12
-0.2: 0.39 0.21 0.07 0.06 0.00 0.00 0.15 0.23
0.0: 0.14 0.04 0.05 0.03 0.00 0.00 0.10 0.04
0.2: 0.02 0.01 0.00 0.00 0.00 0.00 0.01 0.01
0.4: 0.18 0.14 0.00 0.01 0.00 0.00 0.00 0.18
0.6: 0.26 0.21 0.00 0.02 0.00 0.00 0.00 0.26
0.8: 0.28 0.23 0.00 0.02 0.00 0.00 0.00 0.28
1.0: 0.29 0.23 0.00 0.02 0.00 0.00 0.00 0.29
1.2: 0.12 0.09 0.00 0.01 0.00 0.00 0.00 0.12
1.4: 0.14 0.11 0.00 0.01 0.00 0.00 0.00 0.14
1.6: 0.29 0.22 0.00 0.03 0.00 0.00 0.00 0.29
1.8: 0.39 0.28 0.00 0.04 0.00 0.00 0.04 0.35
2.0: 0.42 0.29 0.01 0.06 0.00 0.00 0.13 0.29
2.2: 0.30 0.20 0.01 0.05 0.00 0.00 0.11 0.19
2.4: 0.26 0.16 0.01 0.03 0.00 0.00 0.03 0.23
2.6: 0.29 0.16 0.02 0.04 0.00 0.00 0.04 0.25
2.8: 0.25 0.11 0.01 0.04 0.00 0.01 0.05 0.19
3.0: 0.13 0.03 0.00 0.02 0.00 0.01 0.04 0.09
3.2: 0.11 0.01 0.00 0.01 0.00 0.01 0.06 0.06
3.4: 0.18 0.01 0.02 0.02 0.00 0.02 0.08 0.10
3.6: 0.34 0.01 0.12 0.03 0.00 0.02 0.06 0.28
3.8: 0.38 0.01 0.19 0.03 0.00 0.02 0.05 0.33
4.0: 0.38 0.01 0.21 0.03 0.00 0.02 0.04 0.34
4.2: 0.24 0.01 0.13 0.02 0.00 0.01 0.04 0.20
4.4: 0.24 0.01 0.07 0.02 0.00 0.04 0.11 0.13
4.6: 0.30 0.01 0.06 0.02 0.00 0.07 0.11 0.18
4.8: 0.33 0.01 0.08 0.03 0.00 0.09 0.12 0.21
5.0: 0.35 0.01 0.09 0.03 0.00 0.10 0.13 0.21
5.2: 0.30 0.01 0.01 0.02 0.00 0.13 0.16 0.13
5.4: 0.34 0.01 0.01 0.02 0.00 0.17 0.15 0.19
5.6: 0.27 0.00 0.00 0.02 0.00 0.13 0.13 0.14
5.8: 0.26 0.00 0.00 0.02 0.00 0.12 0.14 0.12
6.0: 0.31 0.00 0.00 0.02 0.00 0.14 0.17 0.14
6.2: 0.28 0.00 0.00 0.02 0.00 0.13 0.13 0.16
6.4: 0.21 0.00 0.00 0.02 0.00 0.08 0.10 0.12
6.6: 0.20 0.00 0.00 0.02 0.00 0.07 0.12 0.08
6.8: 0.22 0.00 0.01 0.02 0.00 0.07 0.12 0.10
7.0: 0.28 0.00 0.01 0.03 0.00 0.09 0.16 0.12
7.2: 0.28 0.00 0.01 0.03 0.00 0.09 0.16 0.12
7.4: 0.26 0.00 0.01 0.03 0.00 0.06 0.14 0.12
7.6: 0.27 0.00 0.01 0.03 0.00 0.05 0.15 0.12
7.8: 0.26 0.00 0.01 0.03 0.00 0.04 0.14 0.12
8.0: 0.29 0.00 0.01 0.04 0.00 0.04 0.14 0.15
8.2: 0.27 0.00 0.01 0.03 0.00 0.03 0.13 0.14
8.4: 0.25 0.00 0.01 0.03 0.00 0.02 0.13 0.12

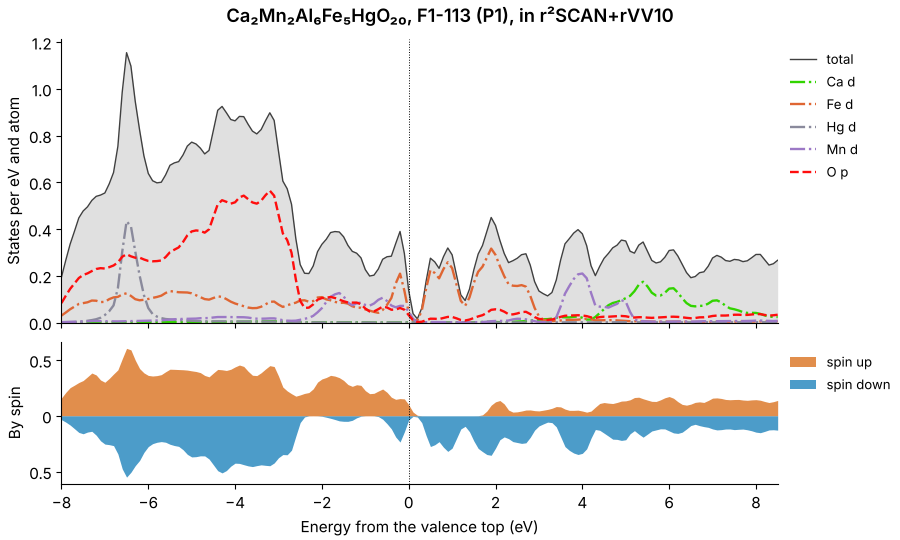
Density of states of F1-113, smeared by 0.1 eV. The gap on the k-mesh is 0.35 eV. The valence top has most weight on Mn d, and the conduction bottom on Fe d. No bands along a path were calculated for this cell of 36 atoms.

F1-2, an ordering of polymorph F1, has 36 atoms in the cell that was calculated.
Its relaxation, from the learned potential's structure, with the volume in Å³/atom, the pressure in GPa, the largest force in eV/Å and the energy in meV/atom above the last step's:
11.454 +0.85 0.351 +1.33
11.565 -1.21 1.476 +11.41
11.567 -1.50 0.993 +5.61
11.482 +0.01 0.068 +0.05
11.487 -0.01 0.063 +0.09
11.485 +0.01 0.025 0.00
Relaxed:
P1; a 5.789, b 5.832, c 14.300, α 99.3, β 90.2, γ 119.3
Ca 0.614 0.614 0.207
Ca 0.082 0.634 0.975
Mn 0.023 0.521 0.550
Mn 0.710 0.884 0.632
Al 0.784 0.068 0.096
Al 0.740 0.448 0.759
Al 0.368 0.200 0.589
Al 0.770 0.007 0.869
Al 0.956 0.383 0.297
Al 0.243 0.448 0.759
Fe 0.245 0.955 0.766
Fe 0.989 0.948 0.414
Fe 0.257 0.960 0.193
Fe 0.487 0.444 0.415
Fe 0.488 0.943 0.410
Hg 0.424 0.322 0.002
O 0.917 0.801 0.840
O 0.431 0.328 0.827
O 0.305 0.564 0.329
O 0.807 0.573 0.343
O 0.203 0.868 0.502
O 0.927 0.318 0.826
O 0.534 0.535 0.678
O 0.879 0.361 0.178
O 0.301 0.069 0.329
O 0.635 0.300 0.502
O 0.419 0.801 0.840
O 0.098 0.107 0.674
O 0.851 0.166 0.988
O 0.443 0.838 0.110
O 0.671 0.816 0.487
O 0.544 0.106 0.675
O 0.054 0.575 0.693
O 0.947 0.886 0.120
O 0.800 0.060 0.329
O 0.198 0.304 0.502
Ca has 6 O at 2.34–2.70 Å; Mn has 4 O at 1.99–2.04 Å; Al has 4 or 6 O at 1.72–1.95 Å; Fe has 3 or 6 O at 1.89–2.09 Å; Hg has 3 O at 2.52–3.02 Å (uncounted ones from 3.10).
By those neighbours, the Ca polyhedra share corners with one another and form chains; no two Mn share an anion; the Al polyhedra share corners and edges with one another and form sheets; the Fe polyhedra share corners and edges with one another and form isolated groups and sheets; the Hg polyhedra share corners with one another and form chains. All the bonds between cations and anions together form a three-dimensional network.

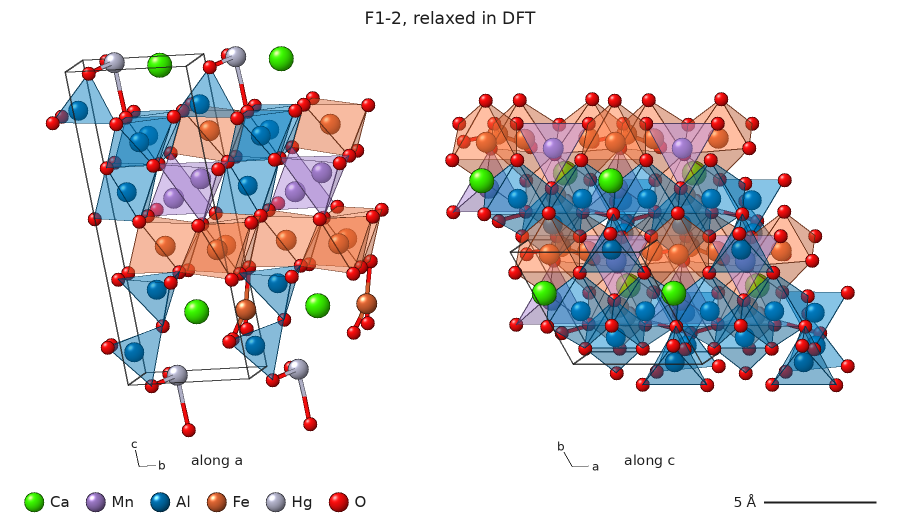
F1-2, relaxed in DFT, seen along a (left) and along c (right), with its conventional cell outlined. Polyhedra are drawn round Mn, Al and Fe where four to nine neighbours enclose it, and the bonds of Ca are left out.

Volume 11.49 Å³/atom. Energy 0.0 meV/atom above DFT's lowest, where the learned potential had 0.0 above its own lowest of these.
On the final k-mesh, 7×7×3, the largest force is 0.019 eV/Å.
It is a metal, with 0.145 states per eV and atom at the Fermi level (0.071 up and 0.074 down), whose weight in the atoms' spheres is 47% Fe d, 30% Mn d and 21% O p.
The net moment's size is 33.55 μB for the 36 atoms, with O 0.01 to 0.39, Mn 4.26 to 4.30 and Fe 3.57 to 4.13 in the atoms' spheres.
The relaxation and the bands in r²SCAN+rVV10 took 29804 s on 16 CPU cores (AMD EPYC).
The bands nearest the Fermi level, in eV from it, for the up spin:
Γ: -0.97 -0.90 -0.81 -0.70 -0.49 -0.45 -0.34 -0.01 0.07 2.77 3.05 3.19 4.00 4.32 4.60 4.73
X: -0.97 -0.90 -0.82 -0.69 -0.50 -0.45 -0.34 -0.01 0.07 2.53 3.14 3.68 3.79 4.04 4.59 4.91
Y: -1.15 -1.06 -1.00 -0.80 -0.69 -0.52 -0.44 -0.38 -0.06 2.82 3.52 3.58 4.40 4.66 4.80 4.96
Z: -1.24 -1.01 -0.87 -0.85 -0.78 -0.54 -0.50 -0.41 -0.05 2.46 3.53 4.07 4.42 4.71 4.94 5.17
R: -1.13 -1.01 -1.00 -0.80 -0.65 -0.54 -0.42 -0.39 -0.09 2.88 3.29 3.56 4.46 4.67 4.74 5.04
T: -1.15 -1.06 -0.99 -0.81 -0.62 -0.54 -0.42 -0.39 -0.09 2.88 3.29 3.54 4.51 4.66 4.75 4.95
U: -1.22 -1.01 -0.88 -0.83 -0.79 -0.53 -0.50 -0.42 -0.05 2.47 3.53 4.07 4.41 4.71 4.95 5.19
V: -1.19 -1.07 -1.00 -0.81 -0.67 -0.52 -0.44 -0.38 -0.06 2.82 3.52 3.56 4.43 4.64 4.83 4.92
0.2 of the way from Γ to X: -0.97 -0.90 -0.81 -0.70 -0.49 -0.45 -0.34 -0.01 0.07 2.73 3.09 3.21 4.00 4.29 4.60 4.76
0.4 of the way from Γ to X: -0.97 -0.90 -0.81 -0.70 -0.49 -0.45 -0.34 -0.01 0.07 2.66 3.12 3.29 3.99 4.20 4.59 4.81
0.6 of the way from Γ to X: -0.97 -0.90 -0.82 -0.69 -0.49 -0.45 -0.34 -0.01 0.07 2.59 3.13 3.43 3.96 4.11 4.59 4.86
0.8 of the way from Γ to X: -0.97 -0.90 -0.82 -0.69 -0.50 -0.45 -0.34 -0.01 0.07 2.54 3.14 3.57 3.88 4.05 4.59 4.89
0.2 of the way from Y to Γ: -1.15 -1.08 -0.96 -0.79 -0.66 -0.51 -0.44 -0.37 -0.05 2.84 3.49 3.54 4.33 4.64 4.78 4.97
0.4 of the way from Y to Γ: -1.13 -1.09 -0.90 -0.79 -0.56 -0.50 -0.42 -0.34 -0.02 2.89 3.32 3.55 4.05 4.58 4.80 4.91
0.6 of the way from Y to Γ: -1.09 -1.01 -0.85 -0.78 -0.51 -0.49 -0.38 -0.20 0.01 2.90 3.15 3.48 3.85 4.51 4.67 4.91
0.8 of the way from Y to Γ: -1.01 -0.92 -0.84 -0.72 -0.50 -0.46 -0.35 -0.06 0.05 2.82 3.07 3.27 3.92 4.39 4.61 4.79
0.2 of the way from Γ to Z: -1.00 -0.93 -0.82 -0.71 -0.51 -0.47 -0.34 -0.08 0.06 2.72 3.08 3.28 4.01 4.38 4.61 4.78
0.4 of the way from Γ to Z: -1.07 -1.03 -0.84 -0.74 -0.56 -0.49 -0.36 -0.25 0.03 2.59 3.18 3.59 4.03 4.46 4.67 4.91
0.6 of the way from Γ to Z: -1.21 -1.04 -0.85 -0.78 -0.62 -0.50 -0.45 -0.39 0.00 2.48 3.34 3.98 4.08 4.49 4.79 5.05
0.8 of the way from Γ to Z: -1.24 -1.02 -0.87 -0.81 -0.73 -0.54 -0.49 -0.41 -0.04 2.46 3.48 4.06 4.37 4.56 4.88 5.16
0.2 of the way from R to Γ: -1.14 -1.04 -0.96 -0.80 -0.62 -0.53 -0.42 -0.38 -0.09 2.90 3.31 3.52 4.36 4.61 4.78 4.98
0.4 of the way from R to Γ: -1.14 -1.06 -0.89 -0.79 -0.54 -0.50 -0.42 -0.32 -0.06 2.93 3.33 3.42 4.06 4.55 4.82 4.91
0.6 of the way from R to Γ: -1.06 -1.01 -0.85 -0.76 -0.52 -0.46 -0.40 -0.16 -0.03 2.90 3.20 3.40 3.83 4.51 4.67 4.91
0.8 of the way from R to Γ: -1.01 -0.89 -0.86 -0.71 -0.50 -0.45 -0.36 -0.03 0.02 2.82 3.10 3.24 3.90 4.41 4.61 4.79
0.2 of the way from Γ to T: -1.01 -0.89 -0.86 -0.71 -0.50 -0.45 -0.36 -0.03 0.02 2.80 3.14 3.23 3.90 4.40 4.62 4.79
0.4 of the way from Γ to T: -1.07 -1.02 -0.85 -0.75 -0.52 -0.46 -0.41 -0.16 -0.03 2.88 3.21 3.40 3.85 4.49 4.68 4.94
0.6 of the way from Γ to T: -1.16 -1.09 -0.87 -0.79 -0.54 -0.50 -0.42 -0.32 -0.06 2.92 3.33 3.39 4.13 4.50 4.76 4.98
0.8 of the way from Γ to T: -1.17 -1.07 -0.95 -0.80 -0.60 -0.53 -0.42 -0.38 -0.08 2.90 3.31 3.49 4.48 4.55 4.73 4.95
0.2 of the way from U to Γ: -1.23 -1.02 -0.87 -0.81 -0.73 -0.53 -0.49 -0.41 -0.04 2.47 3.46 4.06 4.37 4.61 4.83 5.17
0.4 of the way from U to Γ: -1.22 -1.04 -0.84 -0.78 -0.61 -0.50 -0.45 -0.39 0.00 2.50 3.29 4.03 4.10 4.50 4.71 5.13
0.6 of the way from U to Γ: -1.07 -1.03 -0.84 -0.74 -0.56 -0.49 -0.36 -0.25 0.03 2.60 3.12 3.67 4.02 4.46 4.62 4.98
0.8 of the way from U to Γ: -1.00 -0.93 -0.82 -0.71 -0.51 -0.47 -0.34 -0.08 0.06 2.73 3.04 3.32 4.01 4.37 4.59 4.81
0.2 of the way from Γ to V: -1.01 -0.92 -0.83 -0.72 -0.50 -0.46 -0.35 -0.06 0.05 2.80 3.10 3.26 3.92 4.38 4.63 4.79
0.4 of the way from Γ to V: -1.09 -1.02 -0.85 -0.78 -0.51 -0.48 -0.38 -0.20 0.01 2.88 3.17 3.51 3.83 4.47 4.70 4.86
0.6 of the way from Γ to V: -1.13 -1.10 -0.91 -0.79 -0.56 -0.49 -0.41 -0.34 -0.02 2.89 3.30 3.56 4.10 4.51 4.78 4.87
0.8 of the way from Γ to V: -1.19 -1.09 -0.96 -0.79 -0.65 -0.51 -0.44 -0.38 -0.05 2.85 3.47 3.54 4.43 4.58 4.72 4.92
The bands nearest the Fermi level, in eV from it, for the down spin:
Γ: -2.65 -2.62 -2.59 -2.53 -2.50 -1.92 -0.49 -0.12 0.02 0.22 0.71 0.72 0.74 0.77 0.83 0.93
X: -2.65 -2.62 -2.59 -2.53 -2.50 -1.83 -0.49 -0.12 0.02 0.22 0.71 0.72 0.74 0.77 0.84 0.93
Y: -2.76 -2.71 -2.68 -2.63 -2.50 -1.23 -0.27 0.09 0.56 0.63 0.68 0.73 0.77 0.79 0.81 0.87
Z: -2.81 -2.77 -2.74 -2.69 -2.63 -1.55 -0.27 0.04 0.56 0.63 0.67 0.72 0.73 0.81 0.87 0.92
R: -2.85 -2.68 -2.66 -2.62 -2.50 -1.24 -0.35 0.20 0.56 0.65 0.68 0.70 0.77 0.78 0.82 0.84
T: -2.85 -2.68 -2.67 -2.62 -2.52 -1.25 -0.35 0.21 0.56 0.65 0.68 0.70 0.77 0.78 0.82 0.84
U: -2.81 -2.77 -2.75 -2.70 -2.63 -1.53 -0.27 0.03 0.56 0.63 0.67 0.72 0.73 0.81 0.87 0.92
V: -2.77 -2.71 -2.65 -2.64 -2.52 -1.23 -0.27 0.10 0.56 0.63 0.69 0.73 0.77 0.78 0.81 0.87
0.2 of the way from Γ to X: -2.65 -2.62 -2.59 -2.53 -2.50 -1.91 -0.49 -0.12 0.02 0.22 0.71 0.72 0.74 0.77 0.83 0.93
0.4 of the way from Γ to X: -2.65 -2.62 -2.59 -2.53 -2.50 -1.89 -0.49 -0.12 0.02 0.22 0.71 0.72 0.74 0.77 0.84 0.93
0.6 of the way from Γ to X: -2.65 -2.62 -2.59 -2.53 -2.50 -1.86 -0.49 -0.12 0.02 0.22 0.71 0.72 0.74 0.77 0.84 0.93
0.8 of the way from Γ to X: -2.65 -2.62 -2.59 -2.53 -2.50 -1.84 -0.49 -0.12 0.02 0.22 0.71 0.72 0.74 0.77 0.84 0.93
0.2 of the way from Y to Γ: -2.77 -2.71 -2.69 -2.63 -2.52 -1.30 -0.29 0.08 0.48 0.56 0.71 0.76 0.77 0.79 0.82 0.90
0.4 of the way from Y to Γ: -2.78 -2.73 -2.67 -2.63 -2.57 -1.48 -0.34 0.04 0.32 0.45 0.72 0.76 0.77 0.79 0.84 0.89
0.6 of the way from Y to Γ: -2.78 -2.73 -2.68 -2.62 -2.57 -1.68 -0.41 -0.01 0.16 0.34 0.72 0.75 0.76 0.78 0.85 0.90
0.8 of the way from Y to Γ: -2.69 -2.67 -2.65 -2.57 -2.55 -1.85 -0.47 -0.09 0.05 0.25 0.71 0.73 0.75 0.77 0.84 0.92
0.2 of the way from Γ to Z: -2.75 -2.68 -2.64 -2.56 -2.52 -1.85 -0.47 -0.10 0.06 0.25 0.71 0.74 0.75 0.77 0.84 0.92
0.4 of the way from Γ to Z: -2.82 -2.75 -2.71 -2.62 -2.55 -1.71 -0.43 -0.06 0.19 0.33 0.70 0.74 0.78 0.81 0.86 0.90
0.6 of the way from Γ to Z: -2.87 -2.75 -2.72 -2.68 -2.59 -1.61 -0.36 -0.01 0.35 0.44 0.69 0.73 0.79 0.84 0.88 0.90
0.8 of the way from Γ to Z: -2.83 -2.77 -2.73 -2.69 -2.62 -1.56 -0.29 0.02 0.50 0.55 0.68 0.73 0.77 0.82 0.90 0.91
0.2 of the way from R to Γ: -2.83 -2.71 -2.66 -2.62 -2.52 -1.31 -0.36 0.19 0.45 0.59 0.66 0.75 0.77 0.80 0.85 0.88
0.4 of the way from R to Γ: -2.79 -2.75 -2.65 -2.61 -2.58 -1.48 -0.40 0.16 0.27 0.46 0.69 0.75 0.77 0.79 0.89 0.93
0.6 of the way from R to Γ: -2.79 -2.71 -2.68 -2.62 -2.59 -1.69 -0.45 0.07 0.11 0.33 0.71 0.74 0.76 0.77 0.86 0.95
0.8 of the way from R to Γ: -2.68 -2.65 -2.62 -2.60 -2.57 -1.85 -0.48 -0.07 0.05 0.25 0.71 0.73 0.74 0.76 0.84 0.94
0.2 of the way from Γ to T: -2.69 -2.65 -2.62 -2.60 -2.57 -1.85 -0.48 -0.07 0.05 0.25 0.71 0.73 0.74 0.76 0.84 0.94
0.4 of the way from Γ to T: -2.77 -2.72 -2.68 -2.63 -2.60 -1.68 -0.45 0.07 0.12 0.33 0.71 0.73 0.76 0.77 0.86 0.95
0.6 of the way from Γ to T: -2.78 -2.74 -2.64 -2.63 -2.58 -1.48 -0.41 0.16 0.27 0.46 0.69 0.75 0.77 0.79 0.90 0.93
0.8 of the way from Γ to T: -2.83 -2.70 -2.66 -2.62 -2.54 -1.31 -0.36 0.20 0.45 0.59 0.66 0.75 0.77 0.79 0.85 0.88
0.2 of the way from U to Γ: -2.84 -2.78 -2.73 -2.69 -2.62 -1.55 -0.29 0.02 0.50 0.55 0.68 0.73 0.77 0.82 0.90 0.91
0.4 of the way from U to Γ: -2.86 -2.80 -2.71 -2.67 -2.59 -1.61 -0.36 -0.01 0.35 0.44 0.69 0.73 0.79 0.84 0.88 0.90
0.6 of the way from U to Γ: -2.82 -2.77 -2.70 -2.62 -2.55 -1.71 -0.43 -0.06 0.19 0.33 0.70 0.74 0.78 0.81 0.86 0.90
0.8 of the way from U to Γ: -2.73 -2.67 -2.65 -2.56 -2.52 -1.85 -0.47 -0.10 0.06 0.25 0.71 0.74 0.75 0.77 0.84 0.92
0.2 of the way from Γ to V: -2.70 -2.67 -2.64 -2.57 -2.55 -1.85 -0.47 -0.09 0.05 0.25 0.71 0.73 0.74 0.77 0.84 0.92
0.4 of the way from Γ to V: -2.81 -2.71 -2.68 -2.62 -2.57 -1.68 -0.41 -0.01 0.16 0.34 0.72 0.75 0.76 0.78 0.85 0.90
0.6 of the way from Γ to V: -2.81 -2.70 -2.67 -2.63 -2.57 -1.48 -0.34 0.04 0.32 0.45 0.72 0.76 0.77 0.79 0.84 0.89
0.8 of the way from Γ to V: -2.78 -2.71 -2.66 -2.63 -2.54 -1.30 -0.29 0.08 0.48 0.56 0.70 0.76 0.77 0.79 0.82 0.90
The density of states per eV and atom, smeared by 0.1 eV, against the energy in eV from the Fermi level. An orbital's share counts only what lies in the atoms' spheres. Energies with no states are left out. Columns: total, O p, Ca d, Mn d, Fe d, Hg d, up, down.
-8.0: 0.24 0.09 0.00 0.00 0.06 0.00 0.22 0.01
-7.8: 0.30 0.12 0.00 0.00 0.06 0.00 0.26 0.05
-7.6: 0.40 0.16 0.00 0.00 0.09 0.00 0.31 0.09
-7.4: 0.49 0.20 0.00 0.01 0.11 0.00 0.38 0.11
-7.2: 0.55 0.22 0.00 0.01 0.12 0.01 0.40 0.15
-7.0: 0.61 0.24 0.00 0.01 0.13 0.02 0.39 0.22
-6.8: 0.69 0.27 0.00 0.01 0.14 0.05 0.38 0.31
-6.6: 0.80 0.25 0.00 0.01 0.12 0.18 0.43 0.36
-6.4: 1.09 0.25 0.00 0.01 0.11 0.46 0.59 0.51
-6.2: 0.85 0.24 0.00 0.01 0.09 0.28 0.42 0.43
-6.0: 0.68 0.26 0.00 0.01 0.12 0.08 0.38 0.30
-5.8: 0.69 0.29 0.00 0.01 0.14 0.04 0.39 0.30
-5.6: 0.68 0.29 0.00 0.01 0.15 0.02 0.43 0.25
-5.4: 0.67 0.29 0.00 0.01 0.14 0.01 0.39 0.28
-5.2: 0.70 0.33 0.00 0.01 0.13 0.01 0.39 0.31
-5.0: 0.70 0.33 0.00 0.01 0.13 0.01 0.37 0.32
-4.8: 0.78 0.38 0.00 0.02 0.15 0.01 0.42 0.37
-4.6: 0.86 0.42 0.00 0.02 0.16 0.01 0.44 0.42
-4.4: 0.93 0.47 0.00 0.03 0.17 0.00 0.48 0.45
-4.2: 0.95 0.52 0.00 0.03 0.13 0.01 0.46 0.49
-4.0: 0.90 0.52 0.00 0.03 0.10 0.00 0.45 0.45
-3.8: 0.81 0.48 0.00 0.03 0.07 0.00 0.44 0.37
-3.6: 0.85 0.52 0.00 0.02 0.07 0.00 0.46 0.39
-3.4: 0.84 0.53 0.00 0.02 0.06 0.00 0.40 0.44
-3.2: 0.92 0.58 0.00 0.02 0.07 0.00 0.45 0.46
-3.0: 0.79 0.51 0.00 0.02 0.07 0.00 0.37 0.42
-2.8: 0.64 0.41 0.00 0.01 0.06 0.00 0.22 0.41
-2.6: 0.49 0.29 0.00 0.01 0.07 0.00 0.19 0.30
-2.4: 0.24 0.09 0.00 0.03 0.08 0.00 0.21 0.04
-2.2: 0.27 0.08 0.00 0.06 0.07 0.00 0.27 0.00
-2.0: 0.24 0.08 0.00 0.06 0.06 0.00 0.24 0.00
-1.8: 0.27 0.08 0.00 0.07 0.06 0.00 0.25 0.02
-1.6: 0.32 0.10 0.00 0.07 0.07 0.00 0.28 0.04
-1.4: 0.35 0.11 0.00 0.09 0.07 0.00 0.30 0.05
-1.2: 0.31 0.11 0.00 0.08 0.06 0.00 0.29 0.03
-1.0: 0.22 0.08 0.00 0.06 0.04 0.00 0.22 0.00
-0.8: 0.19 0.06 0.00 0.08 0.03 0.00 0.19 0.00
-0.6: 0.25 0.07 0.00 0.11 0.03 0.00 0.24 0.01
-0.4: 0.34 0.09 0.00 0.13 0.07 0.00 0.27 0.08
-0.2: 0.17 0.04 0.00 0.05 0.04 0.00 0.11 0.06
0.0: 0.15 0.03 0.00 0.04 0.06 0.00 0.08 0.07
0.2: 0.12 0.01 0.00 0.00 0.09 0.00 0.01 0.11
0.4: 0.12 0.01 0.00 0.00 0.10 0.00 0.00 0.12
0.6: 0.25 0.02 0.00 0.00 0.21 0.00 0.00 0.25
0.8: 0.58 0.04 0.00 0.00 0.48 0.00 0.00 0.58
1.0: 0.34 0.02 0.00 0.00 0.29 0.00 0.00 0.34
1.2: 0.17 0.01 0.00 0.00 0.15 0.00 0.00 0.17
1.4: 0.01 0.00 0.00 0.00 0.01 0.00 0.00 0.01
1.6: 0.11 0.01 0.00 0.00 0.08 0.00 0.00 0.11
1.8: 0.33 0.02 0.00 0.00 0.24 0.00 0.00 0.33
2.0: 0.29 0.03 0.00 0.01 0.21 0.00 0.00 0.29
2.2: 0.24 0.03 0.00 0.01 0.16 0.00 0.00 0.24
2.4: 0.28 0.04 0.00 0.01 0.18 0.00 0.01 0.27
2.6: 0.32 0.05 0.00 0.01 0.19 0.00 0.04 0.29
2.8: 0.18 0.03 0.01 0.00 0.09 0.00 0.05 0.13
3.0: 0.11 0.01 0.01 0.00 0.02 0.00 0.05 0.06
3.2: 0.14 0.01 0.02 0.00 0.01 0.00 0.06 0.08
3.4: 0.16 0.02 0.02 0.00 0.01 0.00 0.08 0.08
3.6: 0.27 0.02 0.02 0.08 0.01 0.00 0.07 0.20
3.8: 0.53 0.04 0.02 0.29 0.02 0.00 0.05 0.48
4.0: 0.48 0.04 0.03 0.26 0.02 0.00 0.05 0.43
4.2: 0.20 0.02 0.01 0.10 0.01 0.00 0.03 0.17
4.4: 0.22 0.02 0.03 0.07 0.01 0.00 0.09 0.13
4.6: 0.27 0.02 0.07 0.05 0.01 0.00 0.13 0.14
4.8: 0.35 0.03 0.10 0.09 0.01 0.00 0.13 0.22
5.0: 0.28 0.02 0.10 0.04 0.01 0.00 0.13 0.16
5.2: 0.29 0.02 0.13 0.01 0.01 0.00 0.15 0.14
5.4: 0.33 0.02 0.17 0.00 0.01 0.00 0.15 0.18
5.6: 0.31 0.02 0.15 0.00 0.00 0.00 0.15 0.15
5.8: 0.29 0.02 0.14 0.00 0.00 0.00 0.16 0.13
6.0: 0.33 0.02 0.16 0.00 0.00 0.00 0.15 0.17
6.2: 0.26 0.02 0.11 0.00 0.00 0.00 0.12 0.14
6.4: 0.24 0.02 0.09 0.00 0.00 0.00 0.15 0.09
6.6: 0.20 0.02 0.07 0.00 0.00 0.00 0.12 0.09
6.8: 0.25 0.03 0.08 0.00 0.00 0.00 0.13 0.12
7.0: 0.28 0.03 0.09 0.01 0.00 0.00 0.15 0.13
7.2: 0.28 0.03 0.07 0.01 0.00 0.00 0.16 0.12
7.4: 0.28 0.04 0.06 0.01 0.00 0.00 0.17 0.11
7.6: 0.27 0.04 0.05 0.01 0.00 0.00 0.15 0.13
7.8: 0.27 0.04 0.04 0.01 0.00 0.00 0.13 0.14
8.0: 0.29 0.04 0.03 0.01 0.00 0.00 0.13 0.15
8.2: 0.30 0.04 0.03 0.01 0.00 0.00 0.13 0.17
8.4: 0.26 0.03 0.02 0.01 0.00 0.00 0.15 0.11
8.6: 0.26 0.03 0.02 0.01 0.00 0.00 0.15 0.11
8.8: 0.29 0.04 0.02 0.01 0.00 0.00 0.16 0.13
9.0: 0.30 0.04 0.02 0.01 0.00 0.00 0.16 0.13
9.2: 0.32 0.04 0.02 0.01 0.00 0.00 0.16 0.16
9.4: 0.33 0.04 0.02 0.01 0.00 0.00 0.17 0.16
9.6: 0.31 0.04 0.01 0.01 0.00 0.00 0.16 0.16
9.8: 0.32 0.04 0.01 0.01 0.00 0.00 0.15 0.17
10.0: 0.32 0.04 0.01 0.01 0.00 0.00 0.15 0.17
10.2: 0.33 0.05 0.01 0.00 0.00 0.00 0.15 0.19
10.4: 0.36 0.05 0.01 0.00 0.00 0.00 0.17 0.18
10.6: 0.36 0.05 0.01 0.00 0.00 0.00 0.20 0.16
10.8: 0.40 0.06 0.01 0.00 0.00 0.00 0.24 0.16
11.0: 0.46 0.07 0.01 0.00 0.00 0.00 0.28 0.18
11.2: 0.46 0.07 0.01 0.00 0.01 0.00 0.28 0.19
11.4: 0.49 0.08 0.01 0.00 0.01 0.00 0.27 0.23
11.6: 0.48 0.08 0.01 0.00 0.01 0.00 0.26 0.22
11.8: 0.46 0.07 0.01 0.00 0.01 0.00 0.23 0.23
12.0: 0.45 0.07 0.01 0.00 0.01 0.00 0.21 0.24
12.2: 0.46 0.07 0.01 0.00 0.01 0.00 0.21 0.25
12.4: 0.45 0.07 0.01 0.00 0.01 0.00 0.20 0.25
12.6: 0.40 0.06 0.01 0.00 0.01 0.00 0.20 0.21
12.8: 0.40 0.06 0.01 0.00 0.01 0.00 0.20 0.21
13.0: 0.37 0.06 0.01 0.00 0.01 0.00 0.17 0.20

F1-20, an ordering of polymorph F1, has 36 atoms in the cell that was calculated.
Its relaxation, from the learned potential's structure, with the volume in Å³/atom, the pressure in GPa, the largest force in eV/Å and the energy in meV/atom above the last step's:
11.401 +1.32 0.416 +1.58
11.579 -2.04 1.286 +15.98
11.476 -0.13 0.382 +0.53
11.475 +0.04 0.144 +0.21
11.460 +0.36 0.223 +0.18
11.474 +0.06 0.073 +0.04
11.477 +0.02 0.191 +0.29
11.477 0.00 0.019 0.00
Relaxed:
P1; a 5.779, b 5.798, c 14.413, α 98.7, β 90.3, γ 119.6
Ca 0.604 0.608 0.207
Ca 0.091 0.648 0.978
Mn 0.017 0.508 0.543
Mn 0.706 0.880 0.617
Al 0.790 0.076 0.103
Al 0.980 0.938 0.410
Al 0.482 0.438 0.411
Al 0.774 0.015 0.878
Al 0.483 0.936 0.407
Al 0.953 0.384 0.304
Fe 0.243 0.954 0.767
Fe 0.255 0.958 0.198
Fe 0.741 0.454 0.761
Fe 0.361 0.189 0.584
Fe 0.245 0.454 0.761
Hg 0.429 0.328 0.005
O 0.931 0.820 0.849
O 0.428 0.323 0.834
O 0.308 0.567 0.335
O 0.793 0.575 0.344
O 0.189 0.846 0.484
O 0.928 0.322 0.834
O 0.536 0.543 0.672
O 0.887 0.367 0.185
O 0.297 0.063 0.334
O 0.631 0.288 0.484
O 0.423 0.820 0.849
O 0.083 0.088 0.674
O 0.856 0.175 0.995
O 0.446 0.844 0.115
O 0.663 0.806 0.475
O 0.536 0.087 0.675
O 0.059 0.589 0.687
O 0.950 0.891 0.126
O 0.791 0.052 0.334
O 0.184 0.290 0.483
Ca has 6 O at 2.33–2.73 Å; Mn has 4 O at 1.99–2.04 Å; Al has 4 or 6 O at 1.72–2.01 Å; Fe has 3 or 6 O at 1.88–2.08 Å; Hg has 1 O at 2.45 Å.
By those neighbours, the Ca polyhedra share corners with one another and form chains; no two Mn share an anion; the Al polyhedra share corners and edges with one another and form sheets; the Fe polyhedra share edges with one another and form isolated groups and sheets; no two Hg share an anion. All the bonds between cations and anions together form a three-dimensional network.

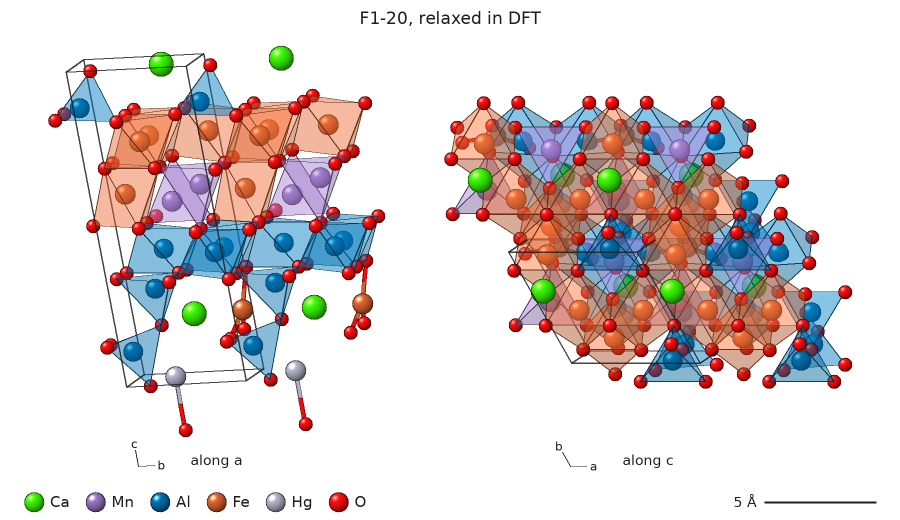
F1-20, relaxed in DFT, seen along a (left) and along c (right), with its conventional cell outlined. Polyhedra are drawn round Mn, Al and Fe where four to nine neighbours enclose it, and the bonds of Ca are left out.

Volume 11.48 Å³/atom. Energy +4.0 meV/atom above DFT's lowest, where the learned potential had +2.6 above its own lowest of these.
On the final k-mesh, 7×7×3, the largest force is 0.020 eV/Å.
It is a metal, with 0.107 states per eV and atom at the Fermi level (0.066 up and 0.041 down), whose weight in the atoms' spheres is 39% Fe d, 34% Mn d and 25% O p.
The net moment's size is 33.83 μB for the 36 atoms, with O 0.00 to 0.42, Mn 4.31 to 4.35 and Fe 3.55 to 4.14 in the atoms' spheres.
The relaxation and the bands in r²SCAN+rVV10 took 32767 s on 16 CPU cores (AMD EPYC).
The density of states per eV and atom, smeared by 0.1 eV, against the energy in eV from the Fermi level. An orbital's share counts only what lies in the atoms' spheres. Energies with no states are left out. Columns: total, O p, Ca d, Mn d, Fe d, Hg d, up, down.
-8.0: 0.31 0.13 0.00 0.00 0.05 0.00 0.24 0.07
-7.8: 0.43 0.18 0.00 0.00 0.07 0.00 0.33 0.10
-7.6: 0.46 0.19 0.00 0.00 0.09 0.00 0.32 0.13
-7.4: 0.60 0.25 0.00 0.01 0.13 0.01 0.40 0.20
-7.2: 0.57 0.23 0.00 0.01 0.14 0.01 0.46 0.11
-7.0: 0.56 0.22 0.00 0.01 0.13 0.03 0.40 0.16
-6.8: 0.70 0.25 0.00 0.01 0.12 0.11 0.36 0.34
-6.6: 0.88 0.23 0.00 0.01 0.09 0.32 0.45 0.43
-6.4: 0.98 0.23 0.00 0.01 0.10 0.39 0.54 0.44
-6.2: 0.71 0.23 0.00 0.01 0.12 0.16 0.39 0.32
-6.0: 0.62 0.24 0.00 0.01 0.12 0.05 0.36 0.26
-5.8: 0.70 0.29 0.00 0.01 0.14 0.03 0.37 0.32
-5.6: 0.71 0.30 0.00 0.01 0.16 0.02 0.39 0.31
-5.4: 0.63 0.27 0.00 0.01 0.14 0.01 0.39 0.23
-5.2: 0.73 0.35 0.00 0.02 0.12 0.01 0.42 0.32
-5.0: 0.77 0.38 0.00 0.02 0.12 0.01 0.40 0.36
-4.8: 0.88 0.44 0.00 0.02 0.16 0.01 0.47 0.41
-4.6: 0.92 0.46 0.00 0.03 0.18 0.01 0.51 0.42
-4.4: 1.02 0.54 0.00 0.03 0.17 0.01 0.49 0.53
-4.2: 0.95 0.54 0.00 0.02 0.12 0.00 0.42 0.53
-4.0: 0.89 0.52 0.00 0.02 0.09 0.00 0.43 0.45
-3.8: 0.90 0.55 0.00 0.02 0.08 0.00 0.47 0.43
-3.6: 0.88 0.55 0.00 0.02 0.07 0.01 0.46 0.42
-3.4: 0.85 0.55 0.01 0.02 0.06 0.00 0.43 0.43
-3.2: 0.74 0.46 0.00 0.02 0.07 0.00 0.36 0.38
-3.0: 0.57 0.36 0.00 0.01 0.06 0.00 0.24 0.34
-2.8: 0.50 0.31 0.00 0.01 0.06 0.00 0.17 0.33
-2.6: 0.34 0.19 0.00 0.02 0.05 0.00 0.15 0.19
-2.4: 0.33 0.11 0.00 0.06 0.09 0.00 0.29 0.04
-2.2: 0.30 0.09 0.00 0.08 0.08 0.00 0.30 0.00
-2.0: 0.33 0.10 0.00 0.08 0.09 0.00 0.32 0.01
-1.8: 0.28 0.08 0.00 0.08 0.05 0.00 0.24 0.04
-1.6: 0.28 0.09 0.00 0.08 0.05 0.00 0.24 0.04
-1.4: 0.28 0.09 0.00 0.06 0.06 0.00 0.24 0.04
-1.2: 0.22 0.08 0.00 0.06 0.04 0.00 0.22 0.01
-1.0: 0.28 0.09 0.00 0.10 0.04 0.00 0.28 0.00
-0.8: 0.25 0.08 0.00 0.09 0.04 0.00 0.25 0.00
-0.6: 0.21 0.06 0.00 0.07 0.05 0.00 0.18 0.04
-0.4: 0.28 0.07 0.00 0.09 0.08 0.00 0.19 0.09
-0.2: 0.15 0.04 0.00 0.06 0.02 0.00 0.13 0.02
0.0: 0.10 0.02 0.00 0.03 0.03 0.00 0.06 0.04
0.2: 0.09 0.01 0.00 0.00 0.07 0.00 0.00 0.09
0.4: 0.18 0.01 0.00 0.00 0.14 0.00 0.00 0.18
0.6: 0.34 0.02 0.00 0.00 0.27 0.00 0.00 0.34
0.8: 0.36 0.02 0.00 0.00 0.31 0.00 0.00 0.36
1.0: 0.28 0.02 0.00 0.00 0.23 0.00 0.00 0.28
1.2: 0.26 0.02 0.00 0.00 0.22 0.00 0.00 0.26
1.4: 0.12 0.01 0.00 0.00 0.10 0.00 0.00 0.12
1.6: 0.06 0.00 0.00 0.00 0.04 0.00 0.00 0.06
1.8: 0.31 0.02 0.00 0.00 0.22 0.00 0.00 0.31
2.0: 0.38 0.04 0.00 0.01 0.27 0.00 0.00 0.38
2.2: 0.37 0.05 0.00 0.02 0.24 0.00 0.00 0.37
2.4: 0.25 0.04 0.00 0.01 0.14 0.00 0.02 0.22
2.6: 0.21 0.03 0.00 0.01 0.11 0.00 0.04 0.17
2.8: 0.19 0.03 0.01 0.01 0.08 0.00 0.05 0.14
3.0: 0.13 0.02 0.01 0.00 0.03 0.00 0.05 0.09
3.2: 0.14 0.01 0.01 0.01 0.01 0.00 0.06 0.08
3.4: 0.23 0.02 0.02 0.07 0.01 0.00 0.07 0.17
3.6: 0.37 0.03 0.02 0.15 0.01 0.00 0.08 0.30
3.8: 0.40 0.04 0.03 0.18 0.02 0.00 0.07 0.34
4.0: 0.39 0.04 0.02 0.19 0.02 0.00 0.04 0.35
4.2: 0.18 0.02 0.02 0.06 0.01 0.00 0.06 0.12
4.4: 0.24 0.02 0.04 0.07 0.01 0.00 0.11 0.13
4.6: 0.36 0.03 0.08 0.09 0.01 0.00 0.12 0.24
4.8: 0.35 0.03 0.09 0.10 0.01 0.00 0.13 0.22
5.0: 0.29 0.02 0.10 0.04 0.01 0.00 0.12 0.18
5.2: 0.28 0.02 0.12 0.00 0.00 0.00 0.15 0.13
5.4: 0.31 0.02 0.15 0.00 0.00 0.00 0.16 0.16
5.6: 0.32 0.02 0.16 0.00 0.00 0.00 0.16 0.16
5.8: 0.32 0.03 0.15 0.00 0.00 0.00 0.17 0.15
6.0: 0.34 0.03 0.16 0.00 0.00 0.00 0.17 0.17
6.2: 0.27 0.02 0.12 0.00 0.00 0.00 0.13 0.14
6.4: 0.24 0.02 0.09 0.00 0.00 0.00 0.13 0.12
6.6: 0.22 0.02 0.07 0.00 0.00 0.00 0.12 0.10
6.8: 0.27 0.03 0.08 0.01 0.00 0.00 0.16 0.11
7.0: 0.28 0.03 0.08 0.01 0.00 0.00 0.16 0.12
7.2: 0.29 0.04 0.07 0.01 0.00 0.00 0.16 0.13
7.4: 0.28 0.04 0.06 0.01 0.00 0.00 0.15 0.14
7.6: 0.29 0.04 0.05 0.01 0.00 0.00 0.15 0.14
7.8: 0.28 0.04 0.04 0.01 0.00 0.00 0.15 0.13
8.0: 0.27 0.03 0.03 0.01 0.00 0.00 0.13 0.14

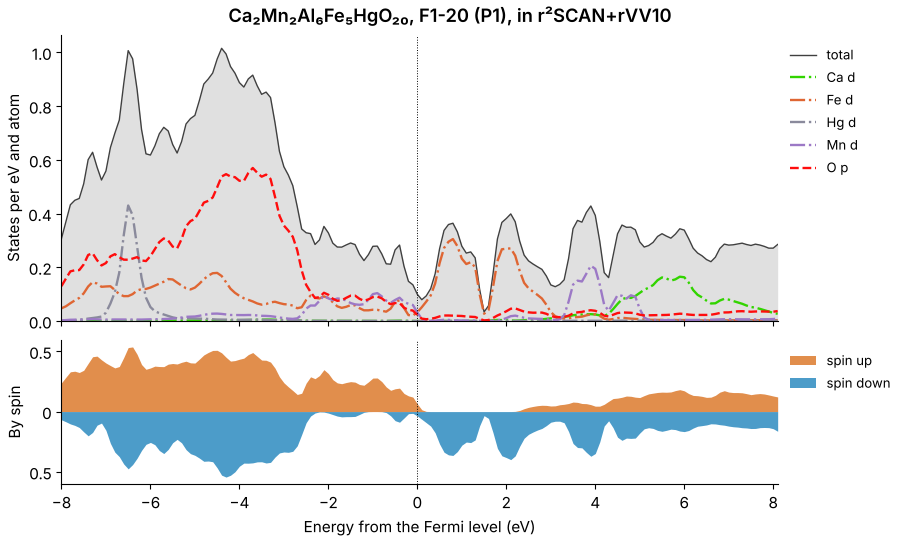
Density of states of F1-20, smeared by 0.1 eV. It is a metal. No bands along a path were calculated for this cell of 36 atoms.

F1-SQS, a special quasirandom structure of polymorph F1, has 36 atoms in the cell that was calculated.
Its relaxation, from the learned potential's structure, with the volume in Å³/atom, the pressure in GPa, the largest force in eV/Å and the energy in meV/atom above the last step's:
11.523 +0.68 0.598 +12.15
11.576 -0.76 0.382 +8.98
11.504 -0.31 0.431 +8.06
11.453 +0.33 0.379 +6.58
11.453 +0.34 0.380 +6.58
11.469 +0.25 1.081 +5.37
11.503 -0.73 0.497 +2.53
11.510 -0.55 1.882 +6.01
11.496 -0.41 0.281 +1.03
11.456 -0.18 0.337 +0.75
11.446 +0.23 0.331 +0.31
11.446 +0.21 0.330 +0.30
11.448 -0.11 0.077 +0.12
11.453 +0.01 0.083 +0.05
11.447 +0.07 0.342 +0.57
11.450 -0.01 0.024 0.00
Relaxed:
P1; a 5.679, b 5.686, c 14.632, α 81.2, β 84.1, γ 62.1
Ca 0.925 0.470 0.962
Ca 0.517 0.646 0.394
Mn 0.718 0.216 0.212
Mn 0.233 0.287 0.418
Al 0.328 0.637 0.094
Al 0.918 0.572 0.565
Al 0.597 0.229 0.591
Al 0.232 0.810 0.874
Al 0.291 0.068 0.214
Al 0.744 0.848 0.758
Fe 0.739 0.347 0.767
Fe 0.918 0.010 0.415
Fe 0.249 0.346 0.761
Fe 0.252 0.894 0.620
Fe 0.979 0.627 0.245
Hg 0.571 0.059 0.007
O 0.066 0.163 0.851
O 0.581 0.133 0.828
O 0.613 0.851 0.247
O 0.100 0.195 0.316
O 0.767 0.411 0.516
O 0.058 0.672 0.826
O 0.443 0.038 0.678
O 0.263 0.383 0.164
O 0.599 0.248 0.348
O 0.267 0.405 0.527
O 0.578 0.663 0.839
O 0.889 0.051 0.675
O 0.184 0.701 0.990
O 0.677 0.473 0.097
O 0.242 0.963 0.484
O 0.438 0.515 0.668
O 0.907 0.552 0.687
O 0.141 0.906 0.166
O 0.084 0.665 0.366
O 0.758 0.920 0.526
Ca has 5 O at 2.24–2.53 Å; Mn has 4 or 5 O at 1.88–2.39 Å (uncounted ones from 2.44); Al has 4 or 6 O at 1.72–1.95 Å; Fe has 3 to 6 O at 1.86–2.12 Å; Hg has 3 O at 2.60–3.11 Å (uncounted ones from 3.17).
By those neighbours, no two Ca share an anion; the Mn polyhedra share corners with one another and form isolated groups; the Al polyhedra share corners and edges with one another and form sheets; the Fe polyhedra share corners and edges with one another and form sheets; no two Hg share an anion. All the bonds between cations and anions together form a three-dimensional network.

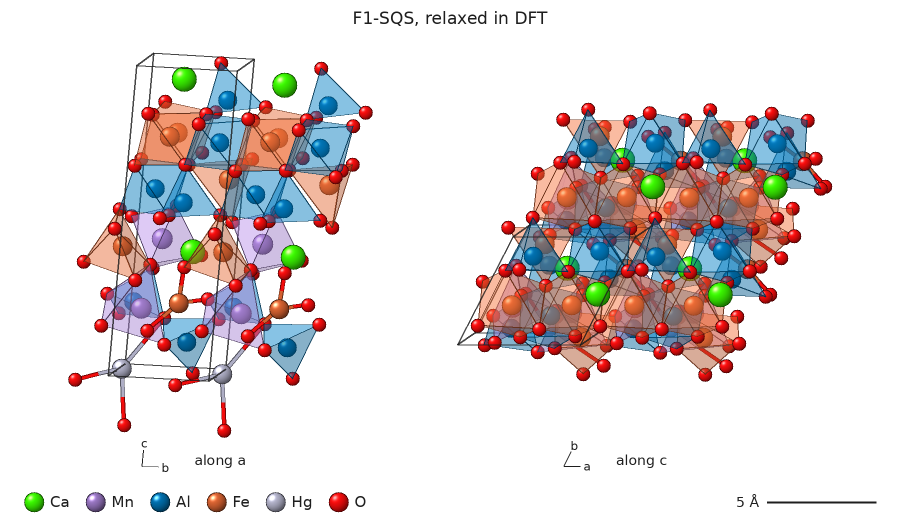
F1-SQS, relaxed in DFT, seen along a (left) and along c (right), with its conventional cell outlined. Polyhedra are drawn round Mn, Al and Fe where four to nine neighbours enclose it, and the bonds of Ca are left out.

Volume 11.45 Å³/atom. Energy +49.7 meV/atom above DFT's lowest, where the learned potential had +66.7 above its own lowest of these.
On the final k-mesh, 7×7×3, the largest force is 0.022 eV/Å.
It is a metal, with 0.147 states per eV and atom at the Fermi level (0.000 up and 0.147 down), whose weight in the atoms' spheres is 88% Fe d and 7% O p.
The net moment's size is 32.00 μB for the 36 atoms, with O 0.01 to 0.30, Mn 3.62 to 4.34 and Fe 3.58 to 4.01 in the atoms' spheres.
The relaxation and the bands in r²SCAN+rVV10 took 22622 s on 16 CPU cores (AMD EPYC), not counting earlier runs of it.
The density of states per eV and atom, smeared by 0.1 eV, against the energy in eV from the Fermi level. An orbital's share counts only what lies in the atoms' spheres. Energies with no states are left out. Columns: total, O p, Ca d, Mn d, Fe d, Hg d, up, down.
-8.0: 0.30 0.14 0.00 0.01 0.04 0.00 0.25 0.05
-7.8: 0.39 0.17 0.00 0.01 0.06 0.01 0.29 0.10
-7.6: 0.51 0.22 0.00 0.01 0.07 0.02 0.34 0.18
-7.4: 0.61 0.25 0.00 0.01 0.09 0.04 0.36 0.25
-7.2: 0.73 0.27 0.00 0.01 0.10 0.11 0.46 0.27
-7.0: 1.11 0.29 0.00 0.01 0.11 0.40 0.60 0.51
-6.8: 1.01 0.29 0.00 0.01 0.11 0.32 0.57 0.45
-6.6: 0.85 0.32 0.00 0.02 0.11 0.14 0.47 0.38
-6.4: 0.77 0.33 0.00 0.02 0.11 0.07 0.45 0.32
-6.2: 0.70 0.31 0.00 0.03 0.11 0.03 0.42 0.27
-6.0: 0.65 0.30 0.00 0.02 0.11 0.02 0.37 0.28
-5.8: 0.71 0.33 0.00 0.02 0.12 0.01 0.38 0.33
-5.6: 0.75 0.36 0.00 0.03 0.14 0.01 0.43 0.33
-5.4: 0.81 0.39 0.00 0.03 0.14 0.01 0.46 0.34
-5.2: 0.83 0.41 0.00 0.03 0.14 0.01 0.43 0.40
-5.0: 0.78 0.40 0.00 0.03 0.13 0.00 0.38 0.41
-4.8: 0.86 0.44 0.00 0.03 0.14 0.00 0.41 0.45
-4.6: 0.84 0.44 0.00 0.04 0.12 0.00 0.42 0.42
-4.4: 0.80 0.42 0.00 0.03 0.12 0.00 0.42 0.38
-4.2: 0.83 0.45 0.00 0.03 0.13 0.00 0.41 0.42
-4.0: 0.86 0.48 0.01 0.04 0.12 0.00 0.39 0.47
-3.8: 0.83 0.46 0.00 0.04 0.11 0.00 0.41 0.42
-3.6: 0.77 0.41 0.00 0.05 0.12 0.00 0.45 0.32
-3.4: 0.74 0.41 0.00 0.06 0.10 0.00 0.41 0.33
-3.2: 0.71 0.38 0.00 0.08 0.09 0.00 0.38 0.33
-3.0: 0.58 0.28 0.00 0.10 0.09 0.00 0.39 0.19
-2.8: 0.45 0.20 0.00 0.08 0.08 0.00 0.33 0.12
-2.6: 0.33 0.12 0.00 0.07 0.09 0.00 0.32 0.02
-2.4: 0.30 0.11 0.00 0.05 0.08 0.00 0.29 0.01
-2.2: 0.28 0.10 0.00 0.04 0.06 0.00 0.24 0.03
-2.0: 0.30 0.11 0.00 0.04 0.07 0.00 0.25 0.05
-1.8: 0.25 0.09 0.00 0.03 0.07 0.00 0.22 0.04
-1.6: 0.24 0.09 0.00 0.04 0.06 0.00 0.23 0.00
-1.4: 0.22 0.09 0.00 0.04 0.06 0.00 0.22 0.00
-1.2: 0.23 0.10 0.00 0.04 0.06 0.00 0.23 0.00
-1.0: 0.12 0.06 0.00 0.01 0.04 0.00 0.12 0.00
-0.8: 0.01 0.00 0.00 0.00 0.00 0.00 0.01 0.00
-0.6: 0.01 0.00 0.00 0.00 0.01 0.00 0.00 0.01
-0.4: 0.12 0.01 0.00 0.00 0.10 0.00 0.00 0.12
-0.2: 0.08 0.01 0.00 0.00 0.06 0.00 0.00 0.08
0.0: 0.16 0.01 0.00 0.00 0.12 0.00 0.00 0.16
0.2: 0.19 0.01 0.00 0.00 0.15 0.00 0.00 0.19
0.4: 0.30 0.02 0.00 0.02 0.21 0.00 0.03 0.27
0.6: 0.41 0.05 0.00 0.06 0.25 0.00 0.09 0.31
0.8: 0.34 0.02 0.00 0.02 0.26 0.00 0.01 0.33
1.0: 0.41 0.03 0.00 0.02 0.31 0.00 0.00 0.41
1.2: 0.28 0.02 0.00 0.02 0.20 0.00 0.00 0.28
1.4: 0.25 0.02 0.00 0.04 0.15 0.00 0.00 0.25
1.6: 0.30 0.03 0.00 0.10 0.13 0.00 0.00 0.30
1.8: 0.28 0.02 0.00 0.11 0.09 0.00 0.01 0.27
2.0: 0.27 0.03 0.00 0.06 0.10 0.00 0.04 0.23
2.2: 0.38 0.04 0.01 0.10 0.13 0.00 0.06 0.32
2.4: 0.39 0.04 0.01 0.12 0.12 0.00 0.03 0.36
2.6: 0.35 0.04 0.01 0.10 0.12 0.00 0.02 0.33
2.8: 0.32 0.04 0.01 0.07 0.10 0.00 0.06 0.26
3.0: 0.30 0.04 0.01 0.09 0.07 0.00 0.05 0.25
3.2: 0.31 0.04 0.01 0.11 0.03 0.00 0.08 0.23
3.4: 0.19 0.03 0.01 0.05 0.01 0.00 0.06 0.13
3.6: 0.08 0.01 0.01 0.01 0.00 0.00 0.04 0.04
3.8: 0.10 0.01 0.01 0.01 0.00 0.00 0.04 0.06
4.0: 0.13 0.02 0.01 0.01 0.00 0.00 0.07 0.06
4.2: 0.06 0.01 0.01 0.00 0.00 0.00 0.04 0.03
4.4: 0.12 0.01 0.03 0.00 0.00 0.00 0.09 0.02
4.6: 0.27 0.02 0.10 0.00 0.00 0.00 0.19 0.08
4.8: 0.33 0.03 0.13 0.01 0.00 0.00 0.17 0.15
5.0: 0.32 0.03 0.13 0.01 0.01 0.00 0.17 0.14
5.2: 0.37 0.03 0.16 0.01 0.01 0.00 0.17 0.20
5.4: 0.38 0.03 0.17 0.01 0.01 0.00 0.17 0.21
5.6: 0.34 0.03 0.15 0.01 0.00 0.00 0.15 0.18
5.8: 0.32 0.03 0.13 0.00 0.00 0.00 0.15 0.16
6.0: 0.31 0.03 0.12 0.00 0.00 0.00 0.15 0.15
6.2: 0.30 0.03 0.10 0.00 0.00 0.00 0.16 0.14
6.4: 0.29 0.03 0.08 0.00 0.00 0.00 0.16 0.12
6.6: 0.28 0.03 0.08 0.00 0.00 0.00 0.15 0.13
6.8: 0.29 0.04 0.07 0.00 0.00 0.00 0.16 0.13
7.0: 0.30 0.04 0.06 0.00 0.01 0.00 0.17 0.13
7.2: 0.33 0.04 0.05 0.00 0.01 0.00 0.19 0.14
7.4: 0.32 0.04 0.04 0.00 0.01 0.00 0.18 0.14
7.6: 0.33 0.04 0.04 0.00 0.01 0.00 0.17 0.16
7.8: 0.34 0.05 0.04 0.00 0.01 0.00 0.15 0.19

